# Local structure and the atoms' vibrations: SrVPo3, polymorph S1

The nominal charges in SrVPo3 are Sr +2, V +4 and Po -2.

The potential here is PET-MAD (pet-mad-s v1.6.0), an open one that learned r²SCAN and covers these elements. It has no spin–orbit coupling, and no bar covers that. Po is given a mass of 208.98, and the heat and damage of radioactive decay are left out.

Total scattering and X-ray absorption fine structure see distances between atoms, blurred by vibration. Neighbours tend to move together, so the blur is less than their separate motions would give. For two atoms joined by the unit vector d, the mean square relative displacement is σ² = d·U₁·d + d·U₂·d − 2⟨(d·u₁)(d·u₂)⟩, where U is an atom's own mean square displacement and the last term is summed over all the phonons with their phases.

## Polymorph S1

The phonons are PET-MAD's, from a supercell of 180 atoms and a mesh of 12×12×6 wave vectors. Distances are those of its static structure, with no thermal expansion.

### Near contacts

Each row is a set of contacts that symmetry makes equal, in the first shell of its two elements. Two elements are listed if their shortest distance is within 1.25 times the larger of their nearest-neighbour distances. A shell ends at the widest gap in their distances that begins within 1.35 times the shortest. σ² is in Å². The last column is the share of the two atoms' separate motion at 300 K that their moving together removes.

| Pair | Length (Å) | In the primitive cell | σ² at 20 K | σ² at 100 K | σ² at 200 K | σ² at 300 K | σ² at 450 K | σ² at 600 K | Correlation |
| --- | --- | --- | --- | --- | --- | --- | --- | --- | --- |
| V–V | 3.028 | 1 | 0.0034 | 0.0044 | 0.0068 | 0.0096 | 0.0140 | 0.0185 | 49% |
| V–V | 3.036 | 1 | 0.0034 | 0.0044 | 0.0068 | 0.0096 | 0.0140 | 0.0185 | 50% |
| V–V | 3.036 | 1 | 0.0034 | 0.0044 | 0.0068 | 0.0096 | 0.0140 | 0.0185 | 51% |
| V–V | 3.053 | 1 | 0.0034 | 0.0044 | 0.0069 | 0.0097 | 0.0141 | 0.0185 | 48% |
| V–V | 3.448 | 1 | 0.0047 | 0.0076 | 0.0132 | 0.0191 | 0.0282 | 0.0374 | 28% |
| V–V | 3.449 | 1 | 0.0048 | 0.0079 | 0.0137 | 0.0199 | 0.0294 | 0.0389 | 27% |
| V–V | 3.477 | 1 | 0.0048 | 0.0080 | 0.0138 | 0.0201 | 0.0298 | 0.0395 | 26% |
| V–V | 3.478 | 1 | 0.0047 | 0.0078 | 0.0134 | 0.0195 | 0.0288 | 0.0382 | 27% |
| V–Po | 2.695 | 1 | 0.0019 | 0.0023 | 0.0034 | 0.0047 | 0.0068 | 0.0090 | 81% |
| V–Po | 2.696 | 1 | 0.0019 | 0.0023 | 0.0034 | 0.0047 | 0.0069 | 0.0090 | 81% |
| V–Po | 2.700 | 1 | 0.0019 | 0.0024 | 0.0035 | 0.0049 | 0.0070 | 0.0092 | 81% |
| V–Po | 2.701 | 1 | 0.0019 | 0.0023 | 0.0035 | 0.0049 | 0.0070 | 0.0092 | 80% |
| V–Po | 2.709 | 1 | 0.0020 | 0.0025 | 0.0037 | 0.0051 | 0.0074 | 0.0097 | 80% |
| V–Po | 2.710 | 1 | 0.0020 | 0.0025 | 0.0037 | 0.0051 | 0.0074 | 0.0098 | 82% |
| V–Po | 2.711 | 1 | 0.0021 | 0.0025 | 0.0037 | 0.0052 | 0.0075 | 0.0099 | 82% |
| V–Po | 2.713 | 1 | 0.0021 | 0.0025 | 0.0037 | 0.0051 | 0.0074 | 0.0098 | 81% |
| V–Po | 2.713 | 1 | 0.0021 | 0.0025 | 0.0038 | 0.0052 | 0.0076 | 0.0100 | 81% |
| V–Po | 2.713 | 1 | 0.0020 | 0.0024 | 0.0036 | 0.0051 | 0.0073 | 0.0096 | 80% |
| V–Po | 2.714 | 1 | 0.0020 | 0.0024 | 0.0036 | 0.0050 | 0.0073 | 0.0096 | 81% |
| V–Po | 2.714 | 1 | 0.0020 | 0.0025 | 0.0037 | 0.0051 | 0.0074 | 0.0098 | 80% |
| V–Po | 2.812 | 1 | 0.0024 | 0.0032 | 0.0052 | 0.0074 | 0.0109 | 0.0144 | 69% |
| V–Po | 2.813 | 1 | 0.0024 | 0.0032 | 0.0051 | 0.0073 | 0.0107 | 0.0141 | 69% |
| V–Po | 2.815 | 1 | 0.0024 | 0.0033 | 0.0053 | 0.0076 | 0.0111 | 0.0147 | 68% |
| V–Po | 2.818 | 1 | 0.0023 | 0.0032 | 0.0051 | 0.0072 | 0.0105 | 0.0139 | 69% |
| V–Po | 2.825 | 1 | 0.0025 | 0.0034 | 0.0056 | 0.0080 | 0.0117 | 0.0154 | 69% |
| V–Po | 2.829 | 1 | 0.0024 | 0.0034 | 0.0055 | 0.0078 | 0.0115 | 0.0151 | 69% |
| V–Po | 2.829 | 1 | 0.0024 | 0.0033 | 0.0052 | 0.0075 | 0.0109 | 0.0145 | 69% |
| V–Po | 2.829 | 1 | 0.0024 | 0.0033 | 0.0053 | 0.0075 | 0.0110 | 0.0146 | 69% |
| V–Po | 2.933 | 1 | 0.0023 | 0.0033 | 0.0053 | 0.0076 | 0.0111 | 0.0147 | 62% |
| V–Po | 2.939 | 1 | 0.0024 | 0.0034 | 0.0056 | 0.0080 | 0.0117 | 0.0154 | 61% |
| V–Po | 2.955 | 1 | 0.0024 | 0.0035 | 0.0058 | 0.0082 | 0.0121 | 0.0160 | 62% |
| V–Po | 2.968 | 1 | 0.0025 | 0.0037 | 0.0061 | 0.0088 | 0.0129 | 0.0170 | 60% |
| Sr–Po | 3.318 | 1 | 0.0024 | 0.0039 | 0.0068 | 0.0099 | 0.0147 | 0.0196 | 63% |
| Sr–Po | 3.321 | 1 | 0.0024 | 0.0039 | 0.0069 | 0.0100 | 0.0148 | 0.0197 | 62% |
| Sr–Po | 3.321 | 1 | 0.0024 | 0.0039 | 0.0068 | 0.0100 | 0.0148 | 0.0197 | 63% |
| Sr–Po | 3.325 | 1 | 0.0024 | 0.0039 | 0.0069 | 0.0101 | 0.0150 | 0.0199 | 62% |
| Sr–Po | 3.332 | 1 | 0.0025 | 0.0040 | 0.0071 | 0.0104 | 0.0154 | 0.0205 | 61% |
| Sr–Po | 3.336 | 1 | 0.0025 | 0.0040 | 0.0071 | 0.0104 | 0.0155 | 0.0205 | 61% |
| Sr–Po | 3.337 | 1 | 0.0025 | 0.0041 | 0.0072 | 0.0106 | 0.0157 | 0.0209 | 61% |
| Sr–Po | 3.339 | 1 | 0.0025 | 0.0041 | 0.0072 | 0.0106 | 0.0157 | 0.0208 | 60% |
| Sr–Po | 3.369 | 1 | 0.0030 | 0.0054 | 0.0098 | 0.0145 | 0.0215 | 0.0286 | 74% |
| Sr–Po | 3.369 | 1 | 0.0031 | 0.0055 | 0.0101 | 0.0149 | 0.0222 | 0.0296 | 76% |
| Sr–Po | 3.381 | 1 | 0.0032 | 0.0057 | 0.0105 | 0.0155 | 0.0230 | 0.0306 | 74% |
| Sr–Po | 3.384 | 1 | 0.0032 | 0.0058 | 0.0106 | 0.0156 | 0.0232 | 0.0308 | 74% |
| Sr–Po | 3.460 | 1 | 0.0033 | 0.0064 | 0.0119 | 0.0176 | 0.0262 | 0.0348 | 52% |
| Sr–Po | 3.461 | 1 | 0.0033 | 0.0065 | 0.0120 | 0.0177 | 0.0264 | 0.0351 | 52% |
| Sr–Po | 3.461 | 1 | 0.0033 | 0.0064 | 0.0119 | 0.0175 | 0.0261 | 0.0347 | 53% |
| Sr–Po | 3.463 | 1 | 0.0033 | 0.0065 | 0.0120 | 0.0177 | 0.0264 | 0.0351 | 52% |
| Sr–Po | 3.466 | 1 | 0.0033 | 0.0064 | 0.0119 | 0.0175 | 0.0261 | 0.0347 | 52% |
| Sr–Po | 3.466 | 1 | 0.0033 | 0.0065 | 0.0120 | 0.0178 | 0.0264 | 0.0352 | 52% |
| Sr–Po | 3.467 | 1 | 0.0033 | 0.0064 | 0.0119 | 0.0176 | 0.0262 | 0.0348 | 52% |
| Sr–Po | 3.467 | 1 | 0.0033 | 0.0064 | 0.0119 | 0.0176 | 0.0262 | 0.0348 | 52% |
| Sr–Po | 4.043 | 1 | 0.0045 | 0.0121 | 0.0232 | 0.0345 | 0.0516 | 0.0687 | 16% |
| Sr–Po | 4.047 | 1 | 0.0045 | 0.0121 | 0.0233 | 0.0347 | 0.0518 | 0.0690 | 17% |
| Sr–Po | 4.049 | 1 | 0.0044 | 0.0116 | 0.0223 | 0.0331 | 0.0495 | 0.0659 | 18% |
| Sr–Po | 4.061 | 1 | 0.0046 | 0.0125 | 0.0240 | 0.0357 | 0.0534 | 0.0711 | 15% |
| Sr–Po | 4.086 | 1 | 0.0045 | 0.0119 | 0.0229 | 0.0341 | 0.0510 | 0.0679 | 15% |
| Sr–Po | 4.090 | 1 | 0.0043 | 0.0112 | 0.0215 | 0.0320 | 0.0478 | 0.0637 | 19% |
| Sr–Po | 4.092 | 1 | 0.0043 | 0.0111 | 0.0213 | 0.0316 | 0.0472 | 0.0629 | 19% |
| Sr–Po | 4.103 | 1 | 0.0045 | 0.0123 | 0.0237 | 0.0352 | 0.0527 | 0.0701 | 15% |
| Sr–Po | 4.113 | 1 | 0.0054 | 0.0157 | 0.0305 | 0.0455 | 0.0681 | 0.0907 | 8% |
| Sr–Po | 4.119 | 1 | 0.0052 | 0.0151 | 0.0293 | 0.0436 | 0.0653 | 0.0869 | 9% |
| Sr–Po | 4.135 | 1 | 0.0053 | 0.0151 | 0.0292 | 0.0435 | 0.0651 | 0.0868 | 10% |
| Sr–Po | 4.182 | 1 | 0.0051 | 0.0143 | 0.0277 | 0.0413 | 0.0618 | 0.0823 | 11% |

Where a shell is narrow, a measurement sees its thermal σ² and the static variance of its lengths added together. By kind, and split at any gap of over 0.2 Å, these are:

| Pair | Contacts in the primitive cell | Mean length (Å) | Static variance (Å²) | Thermal σ² at 20 K (Å²) | At 300 K | Range of lengths (Å) | Range of σ² at 300 K |
| --- | --- | --- | --- | --- | --- | --- | --- |
| V–V from 3.03 Å | 4 | 3.038 | 0.0001 | 0.0034 | 0.0096 | 3.028 to 3.053 | 0.0096 to 0.0097 |
| V–V from 3.45 Å | 4 | 3.463 | 0.0002 | 0.0047 | 0.0196 | 3.448 to 3.478 | 0.0191 to 0.0201 |
| V–Po | 24 | 2.786 | 0.0080 | 0.0022 | 0.0064 | 2.695 to 2.968 | 0.0047 to 0.0088 |
| Sr–Po from 3.32 Å | 20 | 3.392 | 0.0038 | 0.0029 | 0.0142 | 3.318 to 3.467 | 0.0099 to 0.0178 |
| Sr–Po from 4.04 Å | 12 | 4.093 | 0.0015 | 0.0047 | 0.0371 | 4.043 to 4.182 | 0.0316 to 0.0455 |

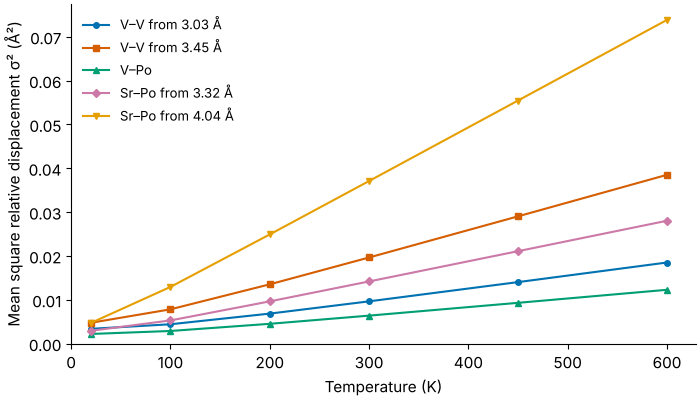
The mean σ² of each kind of near contact in S1. A stiff bond has a small value that rises slowly.

### Pair distribution

Every pair within 13.5 Å adds a Gaussian of variance σ² at its distance. With ρᵢⱼ(r) the pairs of two elements per Å and per atom, each counted from both of its atoms, ρ the atoms per Å³ and w an element's weight, G(r) = Σ wᵢ·wⱼ·ρᵢⱼ(r)/(⟨w⟩²·r) − 4πr·ρ. Here ρ = 1/32.377. For X-rays w is taken as the atomic number. At 300 K, in 1/Å²:

| r (Å) | X-rays |
| --- | --- |
| 1.20 | −0.47 |
| 1.30 | −0.50 |
| 1.40 | −0.54 |
| 1.50 | −0.58 |
| 1.60 | −0.62 |
| 1.70 | −0.66 |
| 1.80 | −0.70 |
| 1.90 | −0.74 |
| 2.00 | −0.78 |
| 2.10 | −0.82 |
| 2.20 | −0.85 |
| 2.30 | −0.89 |
| 2.40 | −0.93 |
| 2.50 | −0.95 |
| 2.60 | −0.57 |
| 2.70 | 0.44 |
| 2.80 | 0.13 |
| 2.90 | −0.39 |
| 3.00 | −0.77 |
| 3.10 | −0.96 |
| 3.20 | −0.59 |
| 3.30 | 0.52 |
| 3.40 | 1.64 |
| 3.50 | 1.69 |
| 3.60 | 1.18 |
| 3.70 | 1.47 |
| 3.80 | 1.61 |
| 3.90 | 0.70 |
| 4.00 | 0.18 |
| 4.10 | 0.53 |
| 4.20 | 0.77 |
| 4.30 | 0.52 |
| 4.40 | 0.32 |
| 4.50 | 0.20 |
| 4.60 | −0.08 |
| 4.70 | −0.06 |
| 4.80 | −0.11 |
| 4.90 | −0.59 |
| 5.00 | −1.20 |
| 5.10 | −1.52 |
| 5.20 | −1.40 |
| 5.30 | −0.79 |
| 5.40 | 0.29 |
| 5.50 | 0.95 |
| 5.60 | 0.44 |
| 5.70 | −0.55 |
| 5.80 | −1.19 |
| 5.90 | −1.25 |
| 6.00 | −0.67 |
| 6.10 | 0.40 |
| 6.20 | 1.10 |
| 6.30 | 0.93 |
| 6.40 | 0.59 |
| 6.50 | 0.76 |
| 6.60 | 1.01 |
| 6.70 | 0.44 |
| 6.80 | −0.39 |
| 6.90 | −0.51 |
| 7.00 | −0.32 |
| 7.10 | −0.25 |
| 7.20 | −0.24 |
| 7.30 | 0.01 |
| 7.40 | 0.63 |
| 7.50 | 0.90 |
| 7.60 | 0.22 |
| 7.70 | −0.64 |
| 7.80 | −0.92 |
| 7.90 | −0.60 |
| 8.00 | 0.17 |

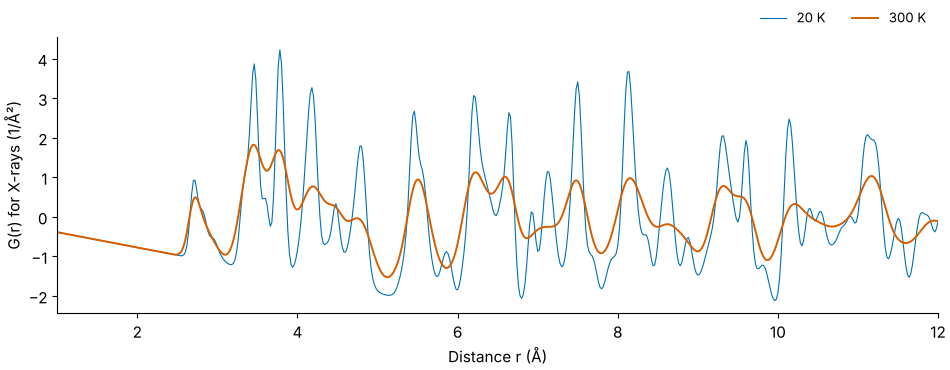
The reduced pair distribution function of S1 at 20 and 300 K, weighted for X-rays. The peaks' widths come from harmonic vibration alone, with no instrument's blur.

### Kinetic energies and isotopes

An atom's kinetic energy K is half of its share of every mode's energy, and its mean force constant is its mass times its mean square angular frequency. K exceeds the classical 3kT/2 by an amount that, when hot, goes as the force constant over the mass, so among one element's sites the stiffest draws the heavy isotopes most. Modes too soft to count elsewhere are given their classical energy here. For a nominal isotope one unit heavier than the element's mean mass m, whether or not it has one, ln β = (K/kT − 3/2)/(m + 1), to first order in the mass. For the first site below at 300 K that is (42.169/25.852 − 1.5)/(50.94 + 1) = 2.53×10⁻³. Between two phases at equilibrium the difference of their 1000 ln β is the vibrational part of the fractionation, per thousand. In the heaviest elements the nucleus's size matters more.

| Element | Atoms | Nearest neighbour (Å) | K at 20 K (meV) | K at 300 K | K at 600 K | Force constant (N/m) | 1000 ln β at 300 K | At 600 K |
| --- | --- | --- | --- | --- | --- | --- | --- | --- |
| V | 1 | 2.701 | 19.383 | 42.169 | 79.277 | 140 | 2.53 | 0.64 |
| V | 1 | 2.700 | 19.129 | 42.085 | 79.234 | 136 | 2.46 | 0.62 |
| V | 1 | 2.696 | 19.743 | 42.288 | 79.339 | 145 | 2.61 | 0.66 |
| V | 1 | 2.695 | 19.444 | 42.188 | 79.287 | 141 | 2.54 | 0.64 |
| Sr | 1 | 3.321 | 8.565 | 39.467 | 77.902 | 48 | 0.30 | 0.08 |
| Sr | 1 | 3.318 | 8.639 | 39.475 | 77.906 | 49 | 0.30 | 0.08 |
| Sr | 1 | 3.325 | 8.542 | 39.463 | 77.900 | 48 | 0.30 | 0.08 |
| Sr | 1 | 3.321 | 8.548 | 39.464 | 77.900 | 48 | 0.30 | 0.08 |
| Po | 1 | 2.813 | 7.554 | 39.317 | 77.826 | 90 | not calculated | not calculated |
| Po | 1 | 2.696 | 8.224 | 39.484 | 77.912 | 118 | not calculated | not calculated |
| Po | 1 | 2.818 | 7.568 | 39.318 | 77.827 | 90 | not calculated | not calculated |
| Po | 1 | 2.695 | 8.218 | 39.487 | 77.913 | 119 | not calculated | not calculated |
| Po | 1 | 2.812 | 7.528 | 39.310 | 77.823 | 89 | not calculated | not calculated |
| Po | 1 | 2.700 | 8.174 | 39.481 | 77.910 | 118 | not calculated | not calculated |
| Po | 1 | 2.815 | 7.518 | 39.309 | 77.822 | 88 | not calculated | not calculated |
| Po | 1 | 2.701 | 8.219 | 39.485 | 77.912 | 118 | not calculated | not calculated |
| Po | 1 | 3.318 | 5.998 | 39.113 | 77.724 | 56 | not calculated | not calculated |
| Po | 1 | 3.321 | 6.024 | 39.116 | 77.725 | 56 | not calculated | not calculated |
| Po | 1 | 3.321 | 6.001 | 39.114 | 77.724 | 56 | not calculated | not calculated |
| Po | 1 | 3.325 | 6.008 | 39.114 | 77.724 | 56 | not calculated | not calculated |

## Limits

As a test, six supercells were drawn from the harmonic phonons' own distribution of displacements, with zero-point motion. This is the rms force that the harmonic constants miss in them, as a share of the whole, at the first of 100, 300 and 600 K where it passes 40%. A large share need not shift an element's mean frequency much.

| T (K) | All atoms of S1 | V | Sr | Po |
| --- | --- | --- | --- | --- |
| 600 | 35% | 33% | 42% | 33% |

The motion is harmonic, so the peaks are symmetric. These values have no error bar of their own. The potential has no spins, so magnetic order, its heat capacity and its coupling to the lattice are left out. For Sr in S1 42% of the rms force isn't harmonic at 600 K, so that element's motion is rough from there. No separate long-range electric term is added to the phonons, so the splitting of longitudinal from transverse optical modes is missing at Γ and rough near it. No neutron scattering length is tabulated for Po in pymatgen, so no G(r) is given for neutrons.
